# The vibrations of Zn5SbSe4SCl3

The nominal charges in Zn5SbSe4SCl3 are Zn +2, Sb +3, Se -2, S -2 and Cl -1. These are the harmonic vibrations of its low states, in a learned interatomic potential.

## S1, at 0.0 meV/atom

Harmonic phonons, in a supercell of 84 atoms: the mean frequency is 4.87 THz and the highest 10.14 THz.
This small supercell only interpolates most wave vectors, so imaginary modes in it are weak evidence of instability. They came out at q = (0.5, 0, 0.5), 1.29i THz (its cell is too large to follow); q = (0.5, 0, 0), 1.29i THz (its cell is too large to follow); q = (0, 0.5, 0), 0.55i THz (its cell is too large to follow); q = (0, 0.5, 0.5), 0.36i THz (its cell is too large to follow).
On the mesh, 0.5% of the modes came out below 0.3i THz. Imaginary modes count as real in what follows.
The zero-point energy is 30.3 meV/atom. The vibrational free energy is -31.4 meV/atom at 300 K and -356.6 at 900 K, with entropies of 4.41 and 7.62 k per atom.

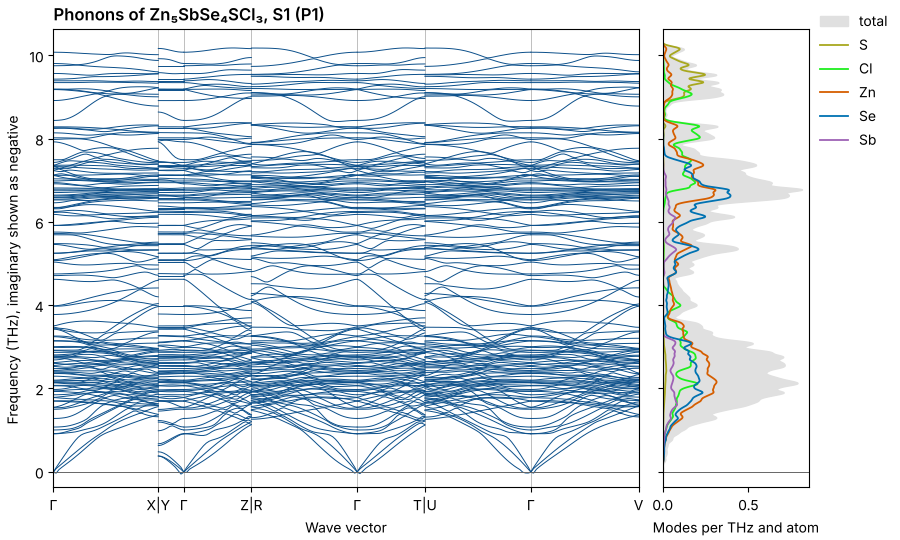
The phonon dispersion of S1, the lowest state, and its density of states by element, from finite displacements in a supercell of 672 atoms in the learned potential, with no splitting of longitudinal and transverse optical modes at Γ. No branch is imaginary by more than 0.1i THz. The search's smaller supercell had given 1.29i THz at q = (0.5, 0, 0.5), which this one doesn't bear out. The top tenth of the frequency range, which ends near 10.2 THz, is 74% S and 17% Zn by kinetic energy, and the lowest 15% of the modes are 39% Zn, 30% Se and 16% Cl.

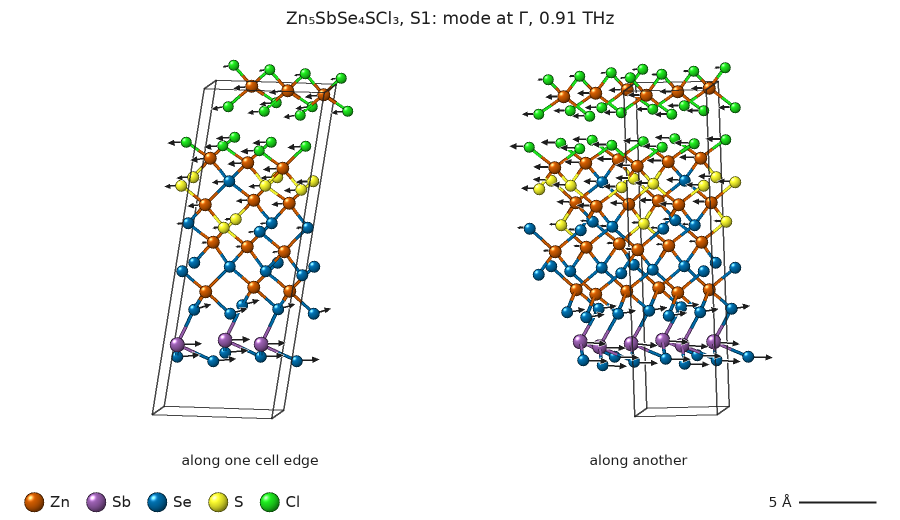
The lowest optical mode at Γ, in S1: 0.91 THz (30 cm⁻¹). By kinetic energy it is 32% Se, 30% Sb and 26% Zn. The arrows give the atoms' displacements, much enlarged and seen along two edges of the cell. Those under 15% of the largest are left out.

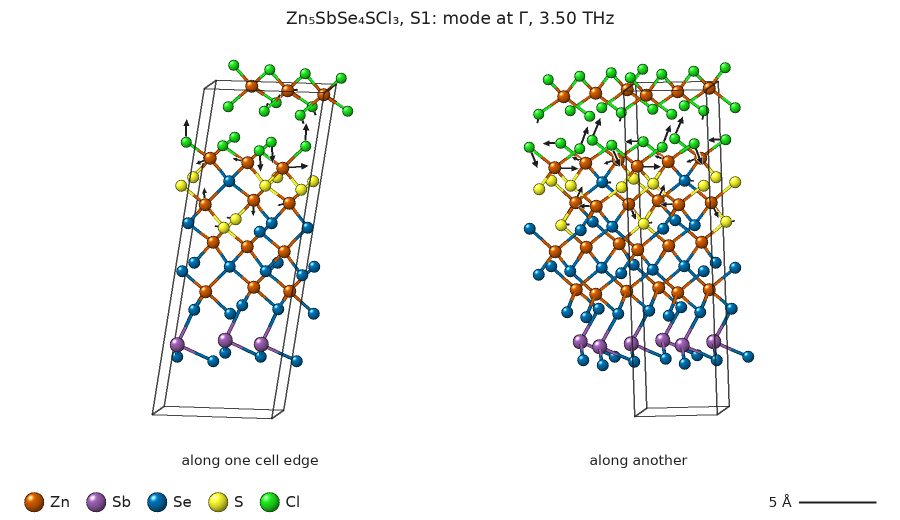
The mode at Γ in which Zn carries most of the motion, in S1: 3.50 THz (117 cm⁻¹). By kinetic energy it is 67% Zn and 27% Cl. The arrows give the atoms' displacements, much enlarged and seen along two edges of the cell. Those under 15% of the largest are left out.

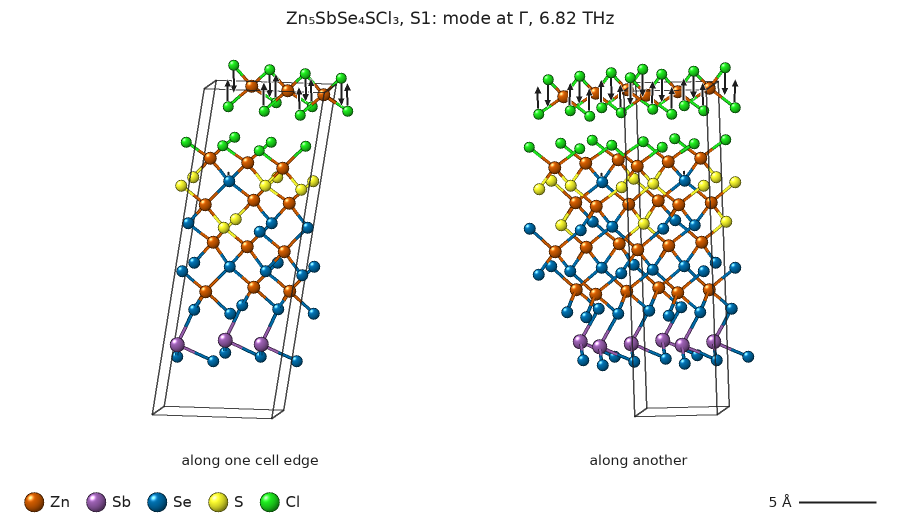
The mode at Γ in which Cl carries most of the motion, in S1: 6.82 THz (227 cm⁻¹). By kinetic energy it is 94% Cl. The arrows give the atoms' displacements, much enlarged and seen along two edges of the cell. Those under 15% of the largest are left out.

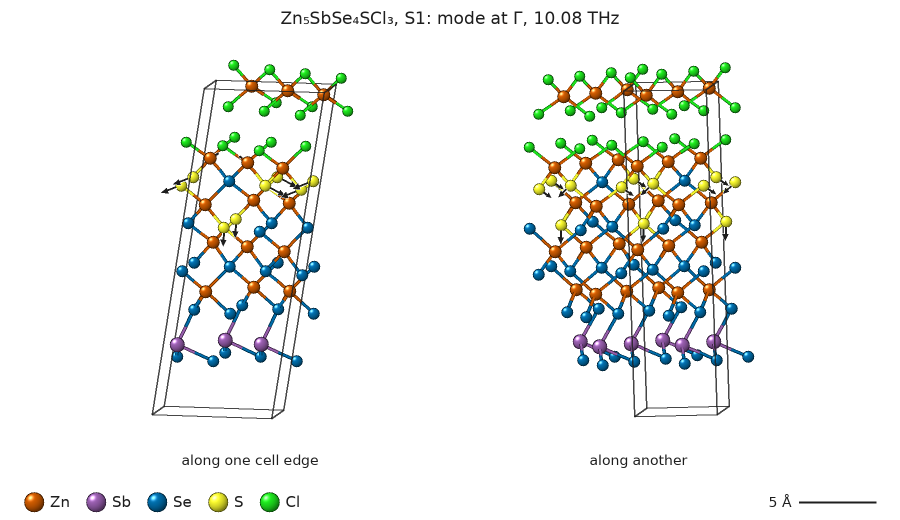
The highest mode at Γ, in S1: 10.08 THz (336 cm⁻¹). By kinetic energy it is 84% S and 15% Zn. The arrows give the atoms' displacements, much enlarged and seen along two edges of the cell. Those under 15% of the largest are left out.

## S89, at +0.9 meV/atom

Harmonic phonons, in a supercell of 112 atoms: the mean frequency is 4.90 THz and the highest 10.17 THz.
This small supercell only interpolates most wave vectors, so imaginary modes in it are weak evidence of instability. They came out at q = (0, 0, 0.5), 0.31i THz (its cell is too large to follow).
The zero-point energy is 30.4 meV/atom. The vibrational free energy is -30.6 meV/atom at 300 K and -354.3 at 900 K, with entropies of 4.38 and 7.59 k per atom.

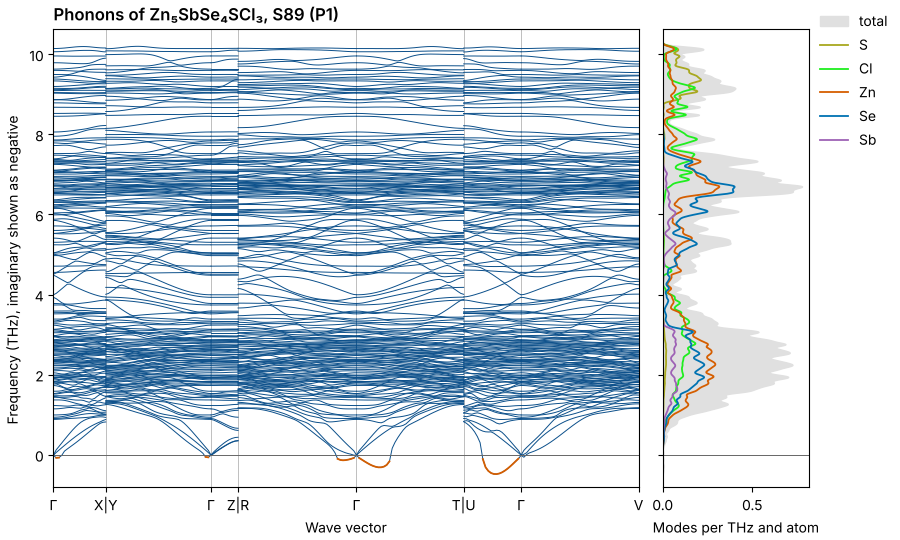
The phonon dispersion of S89, at +0.9 meV/atom, and its density of states by element, from finite displacements in a supercell of 896 atoms in the learned potential, with no splitting of longitudinal and transverse optical modes at Γ. A branch dips to 0.48i THz, but only where it is interpolated: at the wave vectors that the supercell holds, none is imaginary. The search's smaller supercell had given 0.31i THz at q = (0, 0, 0.5), which this one doesn't bear out. The top tenth of the frequency range, which ends near 10.2 THz, is 58% S, 22% Cl and 19% Zn by kinetic energy, and the lowest 15% of the modes are 40% Zn, 28% Se and 18% Cl.

## S97, at +0.9 meV/atom

Harmonic phonons, in a supercell of 56 atoms: the mean frequency is 4.85 THz and the highest 10.10 THz.
At Γ, in THz: 0.00 0.00 0.00 0.87 0.95 1.47 1.62 1.67 1.76 1.87 1.90 2.10 2.28 2.35 2.41 2.55 2.64 3.12 3.33 3.74 4.60 5.10 5.43 5.69 5.96 6.05 6.38 6.51 6.65 6.75 7.01 7.14 7.20 7.36 7.46 7.59 7.87 8.45 8.71 8.95 9.28 10.10
At the few wave vectors tested for instability, no mode lies below 0.3i THz.
The zero-point energy is 30.1 meV/atom. The vibrational free energy is -32.5 meV/atom at 300 K and -359.8 at 900 K, with entropies of 4.45 and 7.66 k per atom.

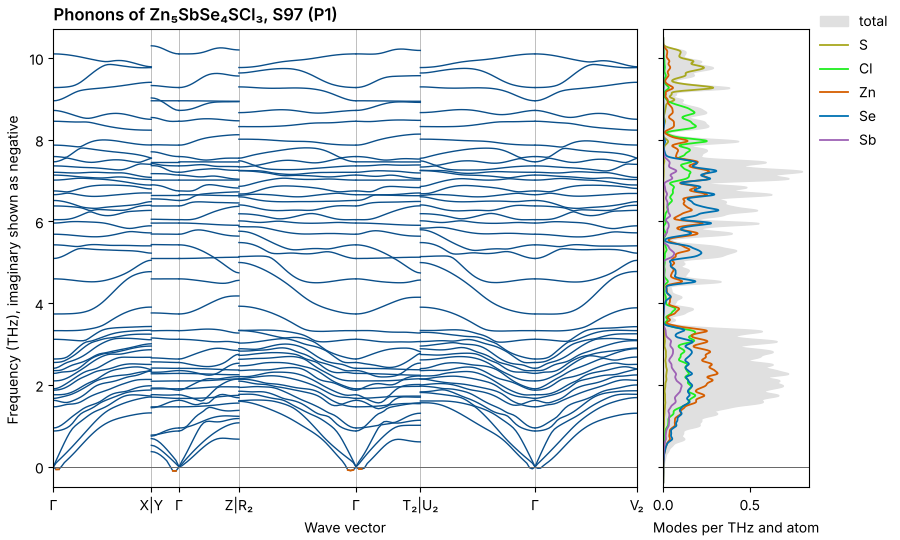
The phonon dispersion of S97, at +0.9 meV/atom, and its density of states by element, from finite displacements in a supercell of 448 atoms in the learned potential, with no splitting of longitudinal and transverse optical modes at Γ. A branch dips to 0.11i THz, but only where it is interpolated: at the wave vectors that the supercell holds, none is imaginary. The top tenth of the frequency range, which ends near 10.3 THz, is 78% S and 16% Zn by kinetic energy, and the lowest 15% of the modes are 33% Zn, 29% Se and 22% Cl.
